# Inelastic neutron scattering: Na4Tl2Zn12Ag3Hg3Au36, polymorph F2

The nominal charges in Na4Tl2Zn12Ag3Hg3Au36 are Na +1, Tl +1, Zn +2, Ag +1, Hg +1 and Au -1.

The phonons here are calculated in the learned interatomic potential that was used for the structure search.

A neutron that creates a phonon loses that phonon's energy, so the scattering at each momentum transfer Q maps the spectrum. For one mode of angular frequency ω and eigenvector e, the strength is |Σ b·exp(−Q·U·Q/2)·(Q·e)/√m|²·(n + 1)·ħ/(2ω). Σ runs over the primitive cell's N atoms, b is the natural element's coherent scattering length in pymatgen's table, U the atom's mean square displacement, m its mass and n the mode's occupation. The dynamical matrix is taken at Q with the atoms' positions in its phases, so e already holds the phase factor through which the atoms interfere. S(Q, E) is the sum of the strengths in an energy bin, averaged over the directions of Q, and divided by N and by the bin's width. Modes under 0.1 THz are left out.

Polymorph F2 is an ensemble of orderings. This covers ordering F2-166 (P1, 60 atoms), ordering F2-1 (P1, 60 atoms) and ordering F2-435 (P1, 60 atoms), which stand for 56%, 37% and 7% of its weight at 300 K, each for itself and for any uncalculated orderings that are assigned to it.

## Ordering F2-166

The phonons are the learned potential's, from a supercell of 2700 atoms. In each of 40 shells of Q, 0.25 1/Å thick, 100 vectors were drawn at random. The table gives S(Q, E) in thousandths of fm² per meV and atom, averaged over ranges of Q in 1/Å. Empty rows are skipped. Below the optical modes the scattering comes from few of the vectors, and is the least sure. Warming fills the low modes, but its thermal factor also weakens every one-phonon line, so the warm spectrum can lie under the cold one at high energies.

| Energy (meV) | 20 K, Q 0 to 2 | 20 K, Q 2 to 4 | 20 K, Q 4 to 6 | 20 K, Q 6 to 8 | 20 K, Q 8 to 10 | 300 K, Q 2 to 10 |
| --- | --- | --- | --- | --- | --- | --- |
| 0.0 to 0.8 | 0.1 | 45.3 | 8.8 | 19.8 | 18.7 | 227.2 |
| 0.8 to 1.6 | 0.2 | 3.2 | 98.3 | 104.8 | 132.6 | 586.4 |
| 1.6 to 2.4 | 0.3 | 9.9 | 84.6 | 121.9 | 131.3 | 479.6 |
| 2.4 to 3.2 | 0.4 | 23.6 | 108.8 | 205.6 | 231.1 | 681.3 |
| 3.2 to 4.1 | 0.6 | 24.4 | 79.6 | 152.9 | 260.4 | 512.7 |
| 4.1 to 4.9 | 1.1 | 39.8 | 119.6 | 222.2 | 298.3 | 597.4 |
| 4.9 to 5.7 | 1.9 | 61.4 | 174.6 | 318.0 | 478.1 | 791.2 |
| 5.7 to 6.5 | 2.5 | 80.6 | 192.6 | 373.5 | 617.7 | 859.0 |
| 6.5 to 7.3 | 3.3 | 87.1 | 249.0 | 434.4 | 692.6 | 911.8 |
| 7.3 to 8.1 | 3.6 | 78.6 | 224.3 | 396.5 | 646.1 | 774.7 |
| 8.1 to 8.9 | 3.8 | 59.0 | 177.2 | 310.8 | 480.9 | 551.2 |
| 8.9 to 9.7 | 4.1 | 52.7 | 143.9 | 255.9 | 410.7 | 429.5 |
| 9.7 to 10.6 | 4.0 | 42.6 | 114.8 | 207.5 | 332.7 | 325.1 |
| 10.6 to 11.4 | 4.4 | 34.5 | 95.8 | 173.4 | 268.0 | 251.6 |
| 11.4 to 12.2 | 4.2 | 26.8 | 69.7 | 125.8 | 200.4 | 176.0 |
| 12.2 to 13.0 | 4.4 | 26.9 | 66.3 | 126.8 | 194.1 | 163.0 |
| 13.0 to 13.8 | 3.9 | 21.5 | 50.5 | 103.1 | 149.2 | 122.1 |
| 13.8 to 14.6 | 4.6 | 23.6 | 55.5 | 108.0 | 169.2 | 127.1 |
| 14.6 to 15.4 | 3.1 | 14.7 | 35.9 | 72.7 | 104.1 | 78.4 |
| 15.4 to 16.2 | 3.2 | 17.1 | 43.7 | 81.4 | 123.5 | 87.9 |
| 16.2 to 17.1 | 2.9 | 14.2 | 36.6 | 69.1 | 108.2 | 72.9 |
| 17.1 to 17.9 | 2.1 | 10.4 | 23.4 | 52.8 | 68.8 | 48.7 |
| 17.9 to 18.7 | 2.9 | 12.9 | 35.2 | 70.6 | 104.0 | 67.4 |
| 18.7 to 19.5 | 3.5 | 12.9 | 33.4 | 68.0 | 114.5 | 66.3 |
| 19.5 to 20.3 | 3.6 | 15.1 | 31.4 | 63.8 | 100.1 | 60.0 |
| 20.3 to 21.1 | 4.6 | 17.8 | 40.2 | 81.0 | 124.1 | 74.2 |
| 21.1 to 21.9 | 4.3 | 15.6 | 38.8 | 77.4 | 122.0 | 69.9 |
| 21.9 to 22.7 | 4.3 | 14.0 | 36.9 | 65.1 | 117.1 | 62.6 |
| 22.7 to 23.5 | 0.9 | 3.0 | 8.3 | 16.1 | 28.8 | 14.9 |
| 26.8 to 27.6 | 1.1 | 5.7 | 13.6 | 22.4 | 35.3 | 18.7 |
| 27.6 to 28.4 | 0.5 | 2.8 | 6.7 | 11.2 | 17.1 | 9.2 |
| 28.4 to 29.2 | 1.0 | 5.1 | 12.7 | 22.4 | 34.1 | 17.9 |
| 29.2 to 30.0 | 0.9 | 4.6 | 12.5 | 22.5 | 34.0 | 17.4 |
| 30.0 to 30.9 | 1.8 | 9.5 | 23.9 | 44.8 | 64.8 | 33.4 |
| 30.9 to 31.7 | 0.5 | 2.4 | 6.0 | 11.2 | 15.9 | 8.3 |

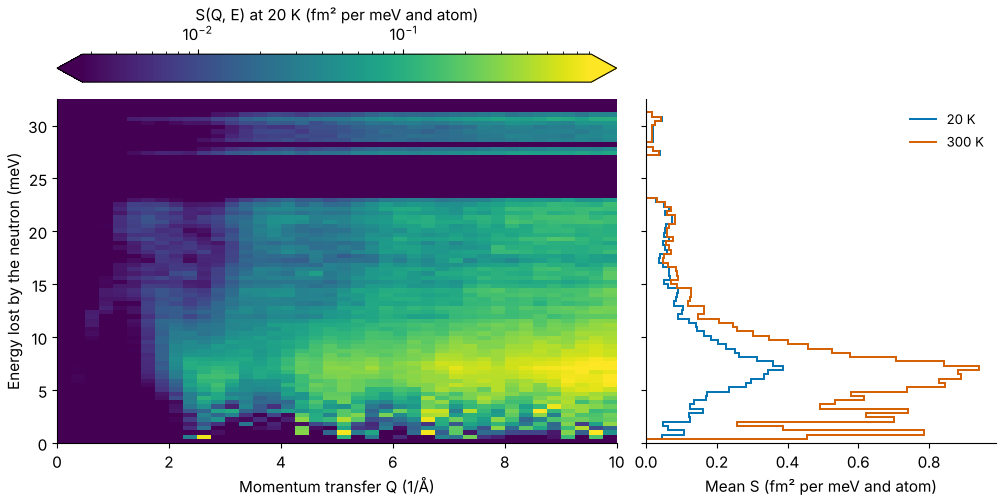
The coherent one-phonon scattering by a powder of ordering F2-166 at 20 K (left, on a logarithmic scale), and its mean over Q from 2 to 10 1/Å at two temperatures (right). The speckle comes from sampling 100 vectors in each shell of Q.

These are the peaks of the mean spectrum at 20 K. A peak is a bin, 0.41 meV wide, that stands over three combined standard errors above the dip between it and any higher one. The search starts after the first bin that lies wholly above 0.1 THz, and at most the ten highest are listed.

| Energy (meV) | THz | S (fm² per meV and atom) | Standard error of S over ten batches of directions |
| --- | --- | --- | --- |
| 7.1 | 1.72 | 0.3876 | ±0.0065 |
| 12.8 | 3.09 | 0.1047 | ±0.0029 |
| 14.4 | 3.48 | 0.0897 | ±0.0021 |
| 15.6 | 3.78 | 0.0670 | ±0.0016 |
| 18.1 | 4.37 | 0.0582 | ±0.0015 |
| 19.3 | 4.66 | 0.0653 | ±0.0017 |
| 20.9 | 5.06 | 0.0739 | ±0.0020 |
| 22.1 | 5.35 | 0.0653 | ±0.0023 |
| 27.4 | 6.63 | 0.0385 | ±0.0009 |
| 30.6 | 7.41 | 0.0449 | ±0.0007 |

## Ordering F2-1

The phonons are the learned potential's, from a supercell of 2700 atoms. In each of 40 shells of Q, 0.25 1/Å thick, 100 vectors were drawn at random. The table gives S(Q, E) in thousandths of fm² per meV and atom, averaged over ranges of Q in 1/Å. Empty rows are skipped. Below the optical modes the scattering comes from few of the vectors, and is the least sure. Warming fills the low modes, but its thermal factor also weakens every one-phonon line, so the warm spectrum can lie under the cold one at high energies.

| Energy (meV) | 20 K, Q 0 to 2 | 20 K, Q 2 to 4 | 20 K, Q 4 to 6 | 20 K, Q 6 to 8 | 20 K, Q 8 to 10 | 300 K, Q 2 to 10 |
| --- | --- | --- | --- | --- | --- | --- |
| 0.0 to 0.8 | 0.1 | 29.4 | 53.5 | 20.2 | 10.8 | 283.9 |
| 0.8 to 1.6 | 0.1 | 2.9 | 80.8 | 78.7 | 70.6 | 423.3 |
| 1.6 to 2.4 | 0.2 | 18.9 | 100.7 | 89.1 | 166.4 | 529.4 |
| 2.4 to 3.3 | 0.4 | 26.4 | 77.1 | 192.8 | 173.9 | 568.2 |
| 3.3 to 4.1 | 0.6 | 26.0 | 92.7 | 208.4 | 243.6 | 570.9 |
| 4.1 to 4.9 | 1.0 | 42.2 | 98.1 | 186.4 | 352.9 | 585.0 |
| 4.9 to 5.7 | 1.7 | 58.8 | 176.8 | 294.1 | 476.0 | 775.9 |
| 5.7 to 6.5 | 2.5 | 76.9 | 210.2 | 383.8 | 592.6 | 866.3 |
| 6.5 to 7.3 | 3.6 | 89.6 | 243.2 | 447.4 | 672.0 | 910.1 |
| 7.3 to 8.2 | 3.8 | 83.9 | 223.6 | 420.4 | 657.7 | 802.0 |
| 8.2 to 9.0 | 3.8 | 62.1 | 169.0 | 311.3 | 497.4 | 554.9 |
| 9.0 to 9.8 | 4.7 | 53.5 | 141.5 | 244.1 | 428.2 | 430.2 |
| 9.8 to 10.6 | 4.3 | 41.5 | 109.1 | 203.2 | 319.9 | 314.6 |
| 10.6 to 11.4 | 4.6 | 35.7 | 98.8 | 183.4 | 274.7 | 262.2 |
| 11.4 to 12.2 | 3.7 | 23.6 | 64.4 | 117.5 | 190.5 | 164.1 |
| 12.2 to 13.0 | 4.3 | 22.8 | 61.9 | 114.0 | 171.1 | 146.2 |
| 13.0 to 13.9 | 4.4 | 22.2 | 57.3 | 107.1 | 169.9 | 134.0 |
| 13.9 to 14.7 | 4.7 | 22.9 | 57.5 | 114.1 | 178.1 | 133.3 |
| 14.7 to 15.5 | 3.3 | 14.3 | 39.5 | 71.4 | 108.8 | 81.2 |
| 15.5 to 16.3 | 2.8 | 16.8 | 38.8 | 80.1 | 123.5 | 86.0 |
| 16.3 to 17.1 | 1.9 | 10.5 | 27.2 | 49.6 | 79.0 | 53.5 |
| 17.1 to 17.9 | 3.6 | 15.0 | 39.6 | 72.7 | 112.0 | 74.2 |
| 17.9 to 18.7 | 2.8 | 12.9 | 32.1 | 59.5 | 96.2 | 60.6 |
| 18.7 to 19.6 | 4.3 | 16.2 | 39.7 | 76.5 | 133.3 | 76.8 |
| 19.6 to 20.4 | 3.7 | 12.5 | 28.5 | 59.5 | 92.0 | 54.9 |
| 20.4 to 21.2 | 4.4 | 15.6 | 43.1 | 83.3 | 119.8 | 73.9 |
| 21.2 to 22.0 | 4.3 | 15.8 | 40.2 | 78.5 | 122.4 | 70.9 |
| 22.0 to 22.8 | 3.0 | 12.4 | 28.8 | 57.8 | 88.7 | 51.0 |
| 22.8 to 23.6 | 0.7 | 2.8 | 6.4 | 13.3 | 21.5 | 11.6 |
| 26.9 to 27.7 | 0.5 | 2.6 | 6.6 | 12.2 | 16.9 | 9.4 |
| 27.7 to 28.5 | 1.5 | 7.7 | 19.3 | 35.0 | 47.2 | 26.6 |
| 28.5 to 29.3 | 0.5 | 2.5 | 6.5 | 11.4 | 17.0 | 8.9 |
| 29.3 to 30.2 | 1.4 | 7.6 | 18.8 | 32.8 | 53.9 | 26.7 |
| 30.2 to 31.0 | 0.5 | 2.4 | 6.2 | 11.3 | 16.0 | 8.4 |
| 31.0 to 31.8 | 1.3 | 7.1 | 17.7 | 32.0 | 47.2 | 24.2 |

These are the peaks of the mean spectrum at 20 K. A peak is a bin, 0.41 meV wide, that stands over three combined standard errors above the dip between it and any higher one. The search starts after the first bin that lies wholly above 0.1 THz, and at most the ten highest are listed.

| Energy (meV) | THz | S (fm² per meV and atom) | Standard error of S over ten batches of directions |
| --- | --- | --- | --- |
| 7.5 | 1.82 | 0.3805 | ±0.0085 |
| 14.1 | 3.40 | 0.0978 | ±0.0014 |
| 16.1 | 3.89 | 0.0758 | ±0.0018 |
| 18.1 | 4.39 | 0.0643 | ±0.0024 |
| 19.4 | 4.68 | 0.0733 | ±0.0015 |
| 20.6 | 4.98 | 0.0704 | ±0.0014 |
| 21.8 | 5.27 | 0.0730 | ±0.0014 |
| 27.9 | 6.75 | 0.0360 | ±0.0008 |
| 29.5 | 7.14 | 0.0566 | ±0.0007 |
| 31.2 | 7.54 | 0.0520 | ±0.0005 |

## Ordering F2-435

The phonons are the learned potential's, from a supercell of 2700 atoms. In each of 40 shells of Q, 0.25 1/Å thick, 100 vectors were drawn at random. The table gives S(Q, E) in thousandths of fm² per meV and atom, averaged over ranges of Q in 1/Å. Empty rows are skipped. Below the optical modes the scattering comes from few of the vectors, and is the least sure. Warming fills the low modes, but its thermal factor also weakens every one-phonon line, so the warm spectrum can lie under the cold one at high energies.

| Energy (meV) | 20 K, Q 0 to 2 | 20 K, Q 2 to 4 | 20 K, Q 4 to 6 | 20 K, Q 6 to 8 | 20 K, Q 8 to 10 | 300 K, Q 2 to 10 |
| --- | --- | --- | --- | --- | --- | --- |
| 0.0 to 0.8 | 0.1 | 20.9 | 128.4 | 3.3 | 34.2 | 465.5 |
| 0.8 to 1.7 | 0.2 | 6.4 | 83.3 | 82.6 | 88.3 | 447.5 |
| 1.7 to 2.5 | 0.3 | 19.4 | 84.1 | 160.4 | 101.8 | 530.6 |
| 2.5 to 3.3 | 0.4 | 19.4 | 73.4 | 163.1 | 165.5 | 494.6 |
| 3.3 to 4.1 | 0.6 | 31.6 | 94.1 | 188.7 | 276.5 | 584.2 |
| 4.1 to 5.0 | 1.0 | 48.8 | 128.9 | 229.2 | 411.9 | 694.1 |
| 5.0 to 5.8 | 1.7 | 64.5 | 178.4 | 313.7 | 503.7 | 805.4 |
| 5.8 to 6.6 | 2.6 | 75.7 | 213.3 | 406.9 | 595.2 | 873.8 |
| 6.6 to 7.4 | 3.4 | 85.3 | 231.0 | 422.5 | 645.9 | 855.4 |
| 7.4 to 8.3 | 3.5 | 71.9 | 196.6 | 362.0 | 571.6 | 684.1 |
| 8.3 to 9.1 | 4.3 | 67.0 | 172.3 | 319.2 | 528.8 | 571.3 |
| 9.1 to 9.9 | 4.4 | 51.8 | 136.4 | 244.5 | 398.4 | 407.0 |
| 9.9 to 10.7 | 4.0 | 38.3 | 103.1 | 189.3 | 295.4 | 287.6 |
| 10.7 to 11.6 | 4.3 | 32.3 | 89.3 | 161.2 | 250.5 | 231.7 |
| 11.6 to 12.4 | 4.4 | 28.3 | 76.8 | 141.5 | 222.0 | 190.7 |
| 12.4 to 13.2 | 4.4 | 24.4 | 67.2 | 124.5 | 190.8 | 157.7 |
| 13.2 to 14.1 | 4.5 | 24.5 | 61.5 | 114.0 | 182.0 | 140.5 |
| 14.1 to 14.9 | 3.8 | 18.0 | 47.1 | 92.0 | 143.1 | 105.9 |
| 14.9 to 15.7 | 3.6 | 18.7 | 46.5 | 87.7 | 138.3 | 98.5 |
| 15.7 to 16.5 | 2.8 | 13.8 | 35.2 | 65.4 | 104.5 | 71.1 |
| 16.5 to 17.4 | 3.8 | 15.9 | 42.5 | 77.5 | 120.4 | 80.0 |
| 17.4 to 18.2 | 3.1 | 13.0 | 33.4 | 61.1 | 97.4 | 62.1 |
| 18.2 to 19.0 | 3.9 | 15.0 | 34.2 | 67.1 | 109.7 | 67.0 |
| 19.0 to 19.8 | 4.1 | 15.2 | 36.2 | 74.5 | 117.3 | 69.9 |
| 19.8 to 20.7 | 3.6 | 12.8 | 33.3 | 67.6 | 99.8 | 60.3 |
| 20.7 to 21.5 | 3.0 | 11.0 | 28.6 | 55.1 | 86.3 | 50.4 |
| 21.5 to 22.3 | 4.2 | 15.7 | 40.3 | 77.9 | 119.5 | 69.6 |
| 22.3 to 23.1 | 2.0 | 8.2 | 18.8 | 37.8 | 60.4 | 33.6 |
| 23.1 to 24.0 | 0.5 | 3.2 | 7.9 | 13.3 | 19.8 | 11.6 |
| 26.5 to 27.3 | 1.0 | 5.0 | 13.0 | 24.6 | 33.7 | 18.5 |
| 27.3 to 28.1 | 1.0 | 5.0 | 13.0 | 22.9 | 32.6 | 17.7 |
| 28.9 to 29.8 | 0.5 | 2.4 | 6.2 | 11.3 | 16.2 | 8.4 |
| 29.8 to 30.6 | 1.5 | 7.2 | 18.2 | 32.7 | 49.8 | 25.1 |
| 30.6 to 31.4 | 0.9 | 5.0 | 12.1 | 20.5 | 33.2 | 16.7 |
| 31.4 to 32.2 | 0.4 | 2.3 | 5.7 | 10.5 | 14.5 | 7.4 |

These are the peaks of the mean spectrum at 20 K. A peak is a bin, 0.41 meV wide, that stands over three combined standard errors above the dip between it and any higher one. The search starts after the first bin that lies wholly above 0.1 THz, and at most the ten highest are listed.

| Energy (meV) | THz | S (fm² per meV and atom) | Standard error of S over ten batches of directions |
| --- | --- | --- | --- |
| 6.8 | 1.65 | 0.3470 | ±0.0061 |
| 13.8 | 3.35 | 0.1017 | ±0.0011 |
| 15.1 | 3.65 | 0.0770 | ±0.0012 |
| 16.7 | 4.05 | 0.0645 | ±0.0011 |
| 18.4 | 4.45 | 0.0601 | ±0.0020 |
| 19.2 | 4.65 | 0.0733 | ±0.0010 |
| 20.5 | 4.95 | 0.0610 | ±0.0011 |
| 21.7 | 5.25 | 0.0838 | ±0.0016 |
| 22.9 | 5.55 | 0.0421 | ±0.0017 |
| 30.0 | 7.25 | 0.0512 | ±0.0009 |

## Limits

As a test, six supercells were drawn from the harmonic phonons' own distribution of displacements, with zero-point motion. This is the rms force that the harmonic constants miss in them, as a share of the whole, at the first of 100, 300 and 600 K where it passes 40%. The test's supercell is smaller than the phonons', and has harmonic constants of its own. A large share need not shift an element's mean frequency much.

| T (K) | All atoms of ordering F2-166 | Au | Zn | Na | Tl | Hg | Ag |
| --- | --- | --- | --- | --- | --- | --- | --- |
| 600 | 46% | 47% | 45% | 30% | 40% | 47% | 44% |

| T (K) | All atoms of ordering F2-1 | Na | Zn | Ag | Au | Hg | Tl |
| --- | --- | --- | --- | --- | --- | --- | --- |
| 600 | 47% | 28% | 46% | 44% | 48% | 46% | 47% |

| T (K) | All atoms of ordering F2-435 | Au | Na | Tl | Zn | Hg | Ag |
| --- | --- | --- | --- | --- | --- | --- | --- |
| 600 | 47% | 47% | 28% | 52% | 49% | 42% | 49% |

The bars cover the sampling alone. Incoherent scattering, absorption, scattering by several phonons and the modes' widths are left out, as is which Q and E an instrument can reach. In ordering F2-166 46% of the rms force at 600 K isn't harmonic, so its values at that temperature and above are rough. In ordering F2-1 47% of the rms force at 600 K isn't harmonic, so its values at that temperature and above are rough. In ordering F2-435 47% of the rms force at 600 K isn't harmonic, so its values at that temperature and above are rough. No separate long-range electric term is added to the phonons, so the splitting of longitudinal from transverse optical modes is missing at Γ and rough near it. Neutrons are strongly absorbed by natural Hg, and that absorption is left out.
